# Raman spectra of a single crystal: Cs3MgZnNiF9, polymorph F1

The nominal charges in Cs3MgZnNiF9 are Cs +1, Mg +2, Zn +2, Ni +2 and F -1.

## Ordering F1-8 (C2/m)

It stands for 67% of the polymorph at 300 K. Its modes are its own, so what follows isn't averaged with other orderings.

The modes are from r²SCAN+rVV10 with a Hubbard U of 3.97 eV on Ni, and the response to a field from HSE06, in our DFT code. The log of the vibrations tells of the spins and the U.

A single crystal shows a mode's Raman tensor entry by entry. With the laser polarised along i and the analyser along j, a line's area goes as the square of the entry ij, summed over a degenerate mode's partners, times (ν₀ − ν)⁴ (n + 1)/ν, as in a powder. So turning the crystal sorts the lines by symmetry. The tensors are those calculated for the Raman spectrum, in the Cartesian axes of the relaxed cell, and are printed in its log.

The largest area is that of the mode at 445 cm⁻¹ (Ag) in the geometry xx, where the squared entry is 0.6349 Å⁴/amu. With that as 100, at 532 nm and 300 K, the areas are:

| cm⁻¹ | Symmetry | xx | yy | zz | yz | xz | xy |
| --- | --- | --- | --- | --- | --- | --- | --- |
| 57.8 | Bg | 0.0 | 0.0 | 0.0 | 0.0 | 0.0 | 0.0 |
| 59.0 | Ag | 1.0 | 0.3 | 0.3 | 0.0 | 0.5 | 0.0 |
| 74.0 | Ag | 16.7 | 9.9 | 8.4 | 0.0 | 3.0 | 0.0 |
| 78.0 | Ag | 0.0 | 2.8 | 0.1 | 0.0 | 0.4 | 0.0 |
| 81.0 | Bg | 0.0 | 0.0 | 0.0 | 6.8 | 0.0 | 11.0 |
| 81.4 | Ag | 1.0 | 9.4 | 18.5 | 0.0 | 2.2 | 0.0 |
| 91.8 | Ag | 0.4 | 0.8 | 0.4 | 0.0 | 0.0 | 0.0 |
| 113.9 | Bg | 0.0 | 0.0 | 0.0 | 0.7 | 0.0 | 0.3 |
| 117.3 | Bg | 0.0 | 0.0 | 0.0 | 0.2 | 0.0 | 0.1 |
| 118.4 | Ag | 0.0 | 0.3 | 0.0 | 0.0 | 0.4 | 0.0 |
| 141.0 | Bg | 0.0 | 0.0 | 0.0 | 0.0 | 0.0 | 0.0 |
| 157.9 | Ag | 0.0 | 1.1 | 0.3 | 0.0 | 0.1 | 0.0 |
| 167.6 | Bg | 0.0 | 0.0 | 0.0 | 1.5 | 0.0 | 0.3 |
| 170.3 | Bg | 0.0 | 0.0 | 0.0 | 0.5 | 0.0 | 0.2 |
| 182.1 | Ag | 0.6 | 3.2 | 7.3 | 0.0 | 2.4 | 0.0 |
| 184.1 | Bg | 0.0 | 0.0 | 0.0 | 4.7 | 0.0 | 0.5 |
| 203.5 | Ag | 0.7 | 4.1 | 0.0 | 0.0 | 0.1 | 0.0 |
| 207.2 | Bg | 0.0 | 0.0 | 0.0 | 0.1 | 0.0 | 0.1 |
| 217.5 | Ag | 5.6 | 0.4 | 0.5 | 0.0 | 0.4 | 0.0 |
| 238.3 | Ag | 0.2 | 0.1 | 1.0 | 0.0 | 0.1 | 0.0 |
| 246.9 | Bg | 0.0 | 0.0 | 0.0 | 0.6 | 0.0 | 1.1 |
| 253.4 | Bg | 0.0 | 0.0 | 0.0 | 5.1 | 0.0 | 0.6 |
| 262.5 | Ag | 1.3 | 6.1 | 8.9 | 0.0 | 3.8 | 0.0 |
| 274.2 | Bg | 0.0 | 0.0 | 0.0 | 0.7 | 0.0 | 17.1 |
| 277.9 | Ag | 1.7 | 2.8 | 0.1 | 0.0 | 7.8 | 0.0 |
| 286.1 | Ag | 0.1 | 3.7 | 4.7 | 0.0 | 0.0 | 0.0 |
| 299.8 | Bg | 0.0 | 0.0 | 0.0 | 6.7 | 0.0 | 0.3 |
| 302.2 | Ag | 1.4 | 6.5 | 0.0 | 0.0 | 0.6 | 0.0 |
| 325.4 | Ag | 0.1 | 1.9 | 2.6 | 0.0 | 4.1 | 0.0 |
| 335.4 | Ag | 0.5 | 6.0 | 1.3 | 0.0 | 0.0 | 0.0 |
| 342.5 | Bg | 0.0 | 0.0 | 0.0 | 9.2 | 0.0 | 0.7 |
| 355.2 | Ag | 2.6 | 1.4 | 4.9 | 0.0 | 1.5 | 0.0 |
| 379.4 | Bg | 0.0 | 0.0 | 0.0 | 0.0 | 0.0 | 0.0 |
| 406.1 | Bg | 0.0 | 0.0 | 0.0 | 0.0 | 0.0 | 1.2 |
| 409.4 | Ag | 1.2 | 7.2 | 9.0 | 0.0 | 0.0 | 0.0 |
| 428.3 | Ag | 7.3 | 6.8 | 5.9 | 0.0 | 0.0 | 0.0 |
| 444.7 | Ag | 100.0 | 73.2 | 73.0 | 0.0 | 0.1 | 0.0 |
| 448.7 | Ag | 0.2 | 0.0 | 0.0 | 0.0 | 0.1 | 0.0 |
| 474.7 | Ag | 7.2 | 2.7 | 5.8 | 0.0 | 0.4 | 0.0 |

The Raman tensors are static ones, which hold for a laser well below the crystal's electronic transitions. The laser's 2.33 eV is 3.81 eV below the smallest calculated gap. A band gap doesn't give the energies of any transitions within the d shell of Ni, which can lie below it. One near the laser's energy could change the lines' strengths.

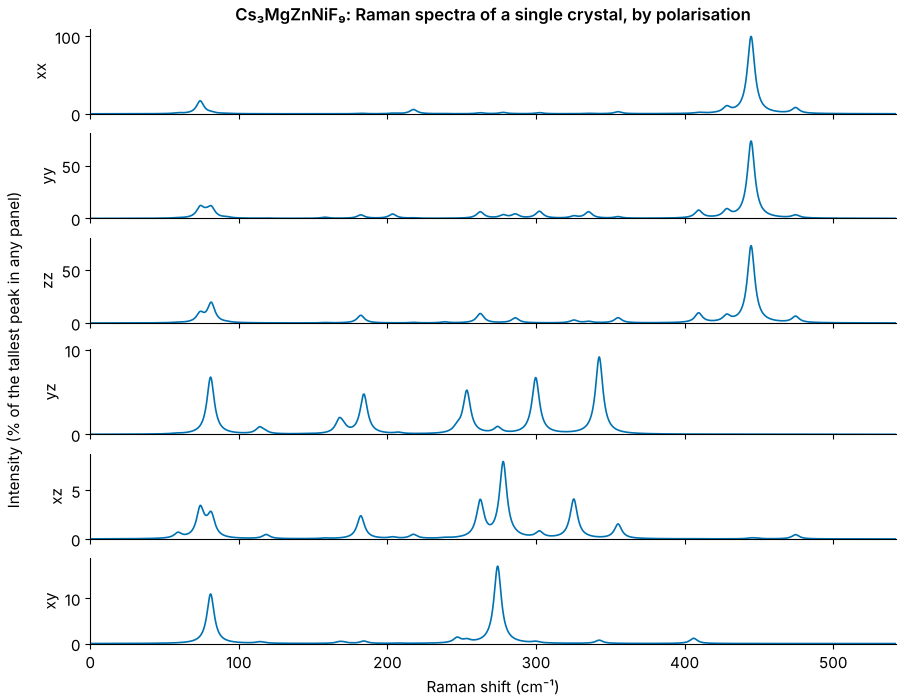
The Raman spectra of a single crystal of ordering F1-8 (C2/m) at 532 nm and 300 K, with resonance left out. Each panel's two letters are the Cartesian axes along which the incoming and the scattered light are polarised, and each has its own scale. Lines are drawn 6 cm⁻¹ wide.

## Ordering S5 (P2_1/m)

It stands for 17% of the polymorph at 300 K. Its modes are its own, so what follows isn't averaged with other orderings.

The modes are from r²SCAN+rVV10 with a Hubbard U of 3.97 eV on Ni, and the response to a field from HSE06, in our DFT code. The log of the vibrations tells of the spins and the U.

A single crystal shows a mode's Raman tensor entry by entry. With the laser polarised along i and the analyser along j, a line's area goes as the square of the entry ij, summed over a degenerate mode's partners, times (ν₀ − ν)⁴ (n + 1)/ν, as in a powder. So turning the crystal sorts the lines by symmetry. The tensors are those calculated for the Raman spectrum, in the Cartesian axes of the relaxed cell, and are printed in its log.

The largest area is that of the mode at 444 cm⁻¹ (Ag) in the geometry xx, where the squared entry is 0.4764 Å⁴/amu. With that as 100, at 532 nm and 300 K, the areas are:

| cm⁻¹ | Symmetry | xx | yy | zz | yz | xz | xy |
| --- | --- | --- | --- | --- | --- | --- | --- |
| 55.6 | Ag | 0.1 | 0.0 | 0.0 | 0.0 | 0.0 | 0.0 |
| 64.9 | Bg | 0.0 | 0.0 | 0.0 | 0.0 | 0.0 | 0.1 |
| 66.0 | Ag | 3.2 | 0.9 | 0.7 | 0.0 | 1.5 | 0.0 |
| 74.6 | Ag | 10.2 | 14.3 | 4.4 | 0.0 | 11.7 | 0.0 |
| 77.8 | Bg | 0.0 | 0.0 | 0.0 | 0.9 | 0.0 | 0.0 |
| 79.2 | Ag | 0.2 | 0.2 | 0.1 | 0.0 | 0.0 | 0.0 |
| 81.0 | Ag | 10.2 | 15.0 | 0.5 | 0.0 | 11.2 | 0.0 |
| 81.3 | Bg | 0.0 | 0.0 | 0.0 | 21.7 | 0.0 | 0.9 |
| 89.3 | Ag | 0.0 | 0.0 | 0.2 | 0.0 | 0.0 | 0.0 |
| 102.7 | Ag | 1.5 | 0.0 | 0.1 | 0.0 | 0.0 | 0.0 |
| 119.4 | Ag | 0.0 | 0.2 | 2.8 | 0.0 | 0.4 | 0.0 |
| 120.7 | Bg | 0.0 | 0.0 | 0.0 | 0.0 | 0.0 | 0.5 |
| 141.2 | Bg | 0.0 | 0.0 | 0.0 | 0.0 | 0.0 | 0.0 |
| 153.0 | Ag | 0.1 | 0.1 | 9.7 | 0.0 | 0.2 | 0.0 |
| 166.6 | Bg | 0.0 | 0.0 | 0.0 | 0.6 | 0.0 | 0.1 |
| 172.4 | Bg | 0.0 | 0.0 | 0.0 | 1.8 | 0.0 | 2.4 |
| 179.8 | Ag | 0.0 | 6.8 | 0.2 | 0.0 | 0.0 | 0.0 |
| 189.9 | Bg | 0.0 | 0.0 | 0.0 | 2.3 | 0.0 | 2.9 |
| 196.8 | Ag | 2.8 | 1.8 | 4.4 | 0.0 | 0.3 | 0.0 |
| 221.1 | Ag | 4.2 | 1.5 | 0.0 | 0.0 | 1.0 | 0.0 |
| 223.6 | Bg | 0.0 | 0.0 | 0.0 | 0.9 | 0.0 | 0.2 |
| 255.1 | Bg | 0.0 | 0.0 | 0.0 | 4.6 | 0.0 | 2.8 |
| 256.3 | Ag | 4.9 | 2.0 | 0.1 | 0.0 | 4.6 | 0.0 |
| 263.8 | Bg | 0.0 | 0.0 | 0.0 | 7.4 | 0.0 | 8.5 |
| 270.8 | Ag | 0.0 | 9.3 | 9.9 | 0.0 | 0.4 | 0.0 |
| 277.1 | Ag | 10.3 | 1.2 | 6.7 | 0.0 | 8.3 | 0.0 |
| 279.6 | Bg | 0.0 | 0.0 | 0.0 | 5.3 | 0.0 | 1.2 |
| 304.2 | Ag | 0.6 | 0.3 | 6.3 | 0.0 | 0.5 | 0.0 |
| 317.3 | Bg | 0.0 | 0.0 | 0.0 | 3.5 | 0.0 | 12.5 |
| 322.7 | Ag | 0.5 | 5.7 | 8.6 | 0.0 | 0.8 | 0.0 |
| 339.1 | Ag | 0.0 | 0.2 | 11.6 | 0.0 | 0.6 | 0.0 |
| 353.8 | Bg | 0.0 | 0.0 | 0.0 | 2.7 | 0.0 | 2.8 |
| 357.0 | Ag | 4.4 | 11.2 | 0.4 | 0.0 | 0.0 | 0.0 |
| 400.7 | Bg | 0.0 | 0.0 | 0.0 | 0.0 | 0.0 | 0.8 |
| 402.3 | Ag | 2.2 | 0.1 | 0.2 | 0.0 | 0.0 | 0.0 |
| 414.5 | Ag | 10.9 | 23.5 | 19.1 | 0.0 | 0.1 | 0.0 |
| 444.2 | Ag | 100.0 | 70.0 | 73.5 | 0.0 | 0.1 | 0.0 |
| 446.4 | Ag | 5.4 | 6.1 | 8.5 | 0.0 | 0.3 | 0.0 |
| 451.8 | Ag | 29.8 | 23.8 | 26.6 | 0.0 | 1.1 | 0.0 |

The Raman tensors are static ones, which hold for a laser well below the crystal's electronic transitions. The laser's 2.33 eV is 3.66 eV below the smallest calculated gap. A band gap doesn't give the energies of any transitions within the d shell of Ni, which can lie below it. One near the laser's energy could change the lines' strengths.

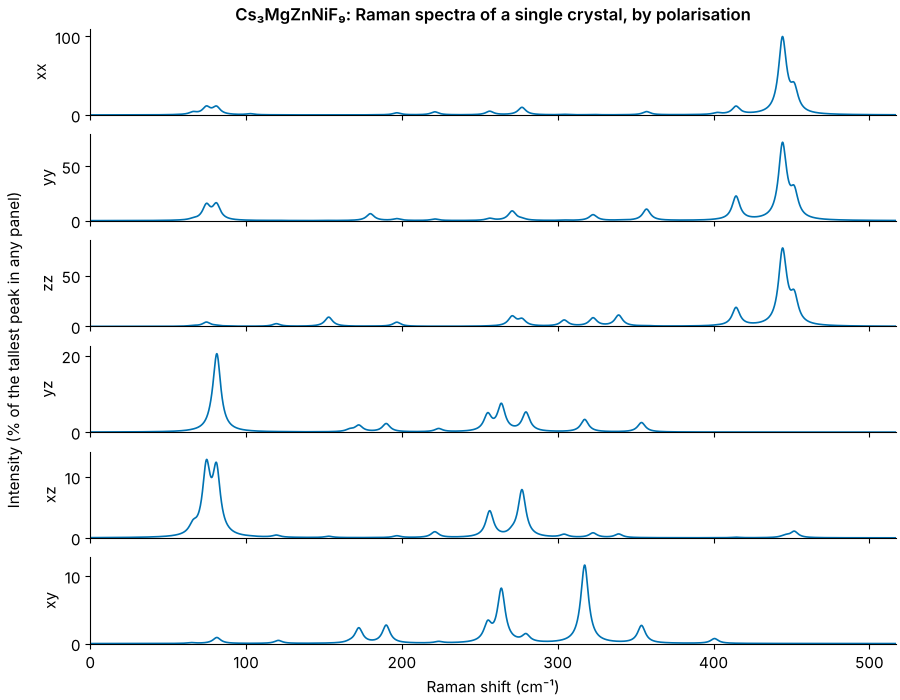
The Raman spectra of a single crystal of ordering S5 (P2_1/m) at 532 nm and 300 K, with resonance left out. Each panel's two letters are the Cartesian axes along which the incoming and the scattered light are polarised, and each has its own scale. Lines are drawn 6 cm⁻¹ wide.

## Ordering F1-200 (P1)

It stands for 12% of the polymorph at 300 K. Its modes are its own, so what follows isn't averaged with other orderings.

The modes are from r²SCAN+rVV10 with a Hubbard U of 3.97 eV on Ni, and the response to a field from HSE06, in our DFT code. The log of the vibrations tells of the spins and the U.

A single crystal shows a mode's Raman tensor entry by entry. With the laser polarised along i and the analyser along j, a line's area goes as the square of the entry ij, summed over a degenerate mode's partners, times (ν₀ − ν)⁴ (n + 1)/ν, as in a powder. The tensors are those calculated for the Raman spectrum, in the Cartesian axes of the relaxed cell, and are printed in its log.

The largest area is that of the mode at 445 cm⁻¹ (A) in the geometry xx, where the squared entry is 0.7670 Å⁴/amu. With that as 100, at 532 nm and 300 K, the areas are:

| cm⁻¹ | Symmetry | xx | yy | zz | yz | xz | xy |
| --- | --- | --- | --- | --- | --- | --- | --- |
| 54.3 | A | 0.0 | 0.0 | 0.0 | 0.0 | 0.0 | 0.0 |
| 55.2 | A | 0.0 | 0.0 | 0.0 | 0.0 | 0.0 | 0.0 |
| 57.2 | A | 0.1 | 0.0 | 0.0 | 0.0 | 0.0 | 0.0 |
| 57.4 | A | 0.0 | 0.0 | 0.0 | 0.0 | 0.0 | 0.0 |
| 58.9 | A | 0.0 | 0.0 | 0.0 | 0.0 | 0.0 | 0.0 |
| 59.9 | A | 0.0 | 0.0 | 0.0 | 0.0 | 0.0 | 0.0 |
| 60.7 | A | 0.0 | 0.0 | 0.0 | 0.0 | 0.0 | 0.0 |
| 63.8 | A | 0.7 | 0.2 | 0.0 | 0.1 | 0.5 | 0.1 |
| 63.9 | A | 0.2 | 0.0 | 0.0 | 0.0 | 0.2 | 0.0 |
| 65.7 | A | 0.0 | 0.1 | 0.0 | 0.0 | 0.0 | 0.0 |
| 66.0 | A | 0.1 | 0.1 | 0.1 | 0.0 | 0.0 | 0.0 |
| 66.9 | A | 0.2 | 0.0 | 0.0 | 0.1 | 0.1 | 0.2 |
| 68.9 | A | 0.0 | 0.0 | 0.0 | 0.0 | 0.0 | 0.0 |
| 70.1 | A | 1.2 | 0.2 | 0.1 | 0.0 | 0.5 | 0.1 |
| 72.1 | A | 0.1 | 0.0 | 0.1 | 0.0 | 0.0 | 0.0 |
| 72.7 | A | 0.0 | 0.0 | 0.1 | 0.0 | 0.0 | 0.1 |
| 73.4 | A | 0.0 | 0.0 | 0.0 | 0.1 | 0.0 | 0.0 |
| 73.9 | A | 11.6 | 13.1 | 7.9 | 0.5 | 9.8 | 2.8 |
| 74.5 | A | 0.4 | 0.5 | 0.1 | 0.0 | 0.2 | 0.1 |
| 75.3 | A | 0.0 | 0.3 | 0.0 | 0.0 | 0.1 | 0.0 |
| 76.1 | A | 0.0 | 0.8 | 0.0 | 0.0 | 0.3 | 0.0 |
| 77.8 | A | 0.0 | 0.0 | 0.0 | 0.1 | 0.0 | 0.0 |
| 78.0 | A | 0.1 | 0.0 | 0.0 | 0.0 | 0.0 | 0.0 |
| 79.5 | A | 0.0 | 0.1 | 0.0 | 0.0 | 0.1 | 0.0 |
| 80.0 | A | 0.2 | 0.0 | 0.1 | 0.3 | 0.2 | 0.0 |
| 80.9 | A | 6.5 | 25.3 | 5.8 | 0.0 | 4.9 | 3.7 |
| 81.0 | A | 3.7 | 2.0 | 11.5 | 12.8 | 5.3 | 0.1 |
| 84.6 | A | 0.0 | 0.2 | 0.2 | 0.0 | 0.1 | 0.0 |
| 84.9 | A | 0.0 | 0.0 | 0.0 | 0.0 | 0.0 | 0.0 |
| 86.2 | A | 0.0 | 0.0 | 0.0 | 0.0 | 0.0 | 0.0 |
| 88.3 | A | 0.2 | 0.0 | 0.0 | 0.1 | 0.0 | 0.0 |
| 89.9 | A | 0.2 | 0.1 | 0.0 | 0.0 | 0.2 | 0.1 |
| 90.1 | A | 0.0 | 0.0 | 0.0 | 0.0 | 0.3 | 0.0 |
| 92.5 | A | 0.2 | 0.1 | 0.0 | 0.0 | 0.0 | 0.0 |
| 97.1 | A | 0.0 | 0.0 | 0.0 | 0.0 | 0.0 | 0.1 |
| 98.7 | A | 0.1 | 0.1 | 0.0 | 0.0 | 0.0 | 0.1 |
| 100.0 | A | 0.0 | 0.0 | 0.0 | 0.0 | 0.0 | 0.0 |
| 109.5 | A | 0.1 | 0.0 | 0.1 | 0.0 | 0.0 | 0.0 |
| 111.3 | A | 0.0 | 0.0 | 0.0 | 0.1 | 0.0 | 0.0 |
| 112.4 | A | 0.0 | 0.0 | 0.0 | 0.0 | 0.0 | 0.0 |
| 114.2 | A | 0.1 | 0.0 | 0.1 | 0.1 | 0.0 | 0.0 |
| 114.4 | A | 0.0 | 0.0 | 0.1 | 0.0 | 0.0 | 0.0 |
| 115.6 | A | 0.0 | 0.0 | 0.0 | 0.0 | 0.0 | 0.0 |
| 116.7 | A | 0.0 | 0.0 | 0.0 | 0.0 | 0.0 | 0.0 |
| 118.0 | A | 0.0 | 0.0 | 0.0 | 0.0 | 0.0 | 0.0 |
| 118.0 | A | 0.0 | 0.0 | 0.0 | 0.0 | 0.0 | 0.0 |
| 119.1 | A | 0.0 | 0.0 | 0.0 | 0.0 | 0.0 | 0.0 |
| 120.2 | A | 0.0 | 0.1 | 0.0 | 0.0 | 0.1 | 0.3 |
| 121.6 | A | 0.0 | 0.0 | 0.0 | 0.0 | 0.0 | 0.0 |
| 123.6 | A | 0.0 | 0.0 | 0.0 | 0.0 | 0.0 | 0.0 |
| 134.2 | A | 0.0 | 0.0 | 0.0 | 0.0 | 0.0 | 0.0 |
| 139.8 | A | 0.1 | 0.0 | 0.0 | 0.0 | 0.0 | 0.0 |
| 141.7 | A | 0.1 | 0.2 | 0.0 | 0.0 | 0.0 | 0.1 |
| 142.0 | A | 0.0 | 0.1 | 0.0 | 0.0 | 0.0 | 0.1 |
| 143.3 | A | 0.0 | 0.1 | 0.0 | 0.0 | 0.0 | 0.1 |
| 144.6 | A | 0.0 | 0.0 | 0.0 | 0.0 | 0.0 | 0.0 |
| 146.3 | A | 0.0 | 0.0 | 0.2 | 0.0 | 0.0 | 0.1 |
| 148.9 | A | 0.0 | 0.0 | 0.0 | 0.0 | 0.0 | 0.0 |
| 155.9 | A | 0.0 | 0.4 | 0.1 | 0.0 | 0.0 | 0.1 |
| 158.1 | A | 0.0 | 0.1 | 0.0 | 0.0 | 0.0 | 0.1 |
| 159.8 | A | 0.0 | 0.5 | 0.2 | 0.1 | 0.1 | 0.0 |
| 160.9 | A | 0.0 | 0.1 | 0.1 | 0.3 | 0.1 | 0.0 |
| 162.0 | A | 0.1 | 0.1 | 0.0 | 0.0 | 0.0 | 0.2 |
| 162.6 | A | 0.0 | 0.1 | 0.1 | 0.0 | 0.0 | 0.1 |
| 163.7 | A | 0.0 | 0.6 | 0.0 | 0.1 | 0.1 | 0.1 |
| 165.5 | A | 0.0 | 0.0 | 0.1 | 0.1 | 0.1 | 0.0 |
| 167.6 | A | 0.0 | 0.5 | 0.1 | 0.0 | 0.0 | 0.1 |
| 170.5 | A | 0.0 | 0.0 | 0.2 | 0.0 | 0.2 | 0.0 |
| 171.2 | A | 0.0 | 0.2 | 0.0 | 0.3 | 0.1 | 0.1 |
| 173.2 | A | 0.0 | 0.4 | 1.7 | 0.3 | 0.2 | 0.1 |
| 175.3 | A | 0.0 | 0.0 | 0.1 | 1.2 | 0.3 | 0.2 |
| 176.7 | A | 0.0 | 0.2 | 0.1 | 1.8 | 0.0 | 1.0 |
| 179.8 | A | 0.0 | 3.1 | 2.2 | 2.9 | 0.0 | 0.1 |
| 181.3 | A | 0.1 | 0.0 | 0.2 | 0.3 | 0.1 | 0.5 |
| 183.5 | A | 0.0 | 0.7 | 3.1 | 0.1 | 0.9 | 2.5 |
| 187.6 | A | 0.1 | 0.2 | 0.0 | 0.7 | 0.1 | 0.8 |
| 191.1 | A | 0.4 | 0.0 | 0.1 | 0.7 | 0.0 | 0.2 |
| 191.8 | A | 0.1 | 0.0 | 0.8 | 0.2 | 0.0 | 0.0 |
| 194.6 | A | 0.0 | 0.0 | 0.0 | 0.0 | 0.0 | 0.0 |
| 200.6 | A | 0.0 | 0.0 | 0.0 | 0.0 | 0.0 | 0.0 |
| 203.2 | A | 0.0 | 0.1 | 0.1 | 0.0 | 0.1 | 0.1 |
| 204.5 | A | 0.0 | 0.1 | 0.0 | 0.0 | 0.0 | 0.0 |
| 206.5 | A | 0.0 | 0.2 | 0.2 | 0.2 | 0.0 | 0.0 |
| 207.5 | A | 0.0 | 0.1 | 0.1 | 0.0 | 0.0 | 0.0 |
| 208.7 | A | 0.2 | 0.2 | 0.0 | 0.0 | 0.0 | 0.4 |
| 211.8 | A | 0.2 | 0.2 | 0.0 | 0.0 | 0.0 | 0.1 |
| 213.8 | A | 0.0 | 0.2 | 0.0 | 0.1 | 0.0 | 0.3 |
| 214.5 | A | 0.1 | 0.1 | 0.1 | 0.0 | 0.1 | 0.2 |
| 215.3 | A | 0.6 | 0.0 | 0.0 | 0.0 | 0.0 | 0.4 |
| 217.6 | A | 0.4 | 0.0 | 0.2 | 0.1 | 0.4 | 0.0 |
| 219.8 | A | 0.2 | 0.1 | 0.4 | 0.5 | 0.0 | 0.0 |
| 221.2 | A | 0.3 | 0.0 | 0.6 | 0.0 | 0.6 | 0.2 |
| 222.3 | A | 1.8 | 0.7 | 0.4 | 0.0 | 0.2 | 0.6 |
| 226.8 | A | 0.0 | 0.1 | 0.0 | 0.4 | 0.4 | 0.4 |
| 230.0 | A | 0.6 | 0.3 | 1.2 | 0.5 | 0.0 | 0.2 |
| 234.5 | A | 0.1 | 0.0 | 0.3 | 1.0 | 0.3 | 0.2 |
| 237.7 | A | 0.0 | 0.1 | 0.9 | 1.0 | 0.3 | 0.2 |
| 239.9 | A | 0.0 | 0.8 | 0.1 | 2.0 | 0.2 | 0.1 |
| 243.8 | A | 0.0 | 1.6 | 2.4 | 0.2 | 0.1 | 0.0 |
| 248.4 | A | 0.9 | 0.6 | 0.0 | 0.3 | 0.1 | 0.6 |
| 248.9 | A | 0.4 | 0.0 | 0.8 | 1.0 | 0.0 | 0.4 |
| 249.9 | A | 0.0 | 0.0 | 0.0 | 0.1 | 0.0 | 0.0 |
| 252.1 | A | 0.0 | 2.5 | 0.3 | 0.4 | 0.0 | 0.3 |
| 253.4 | A | 0.8 | 0.0 | 0.1 | 0.1 | 1.1 | 0.0 |
| 255.1 | A | 0.0 | 0.2 | 2.0 | 0.1 | 0.5 | 2.9 |
| 256.6 | A | 1.0 | 0.2 | 1.8 | 0.2 | 0.0 | 0.1 |
| 258.8 | A | 0.3 | 0.1 | 1.1 | 2.9 | 1.7 | 0.2 |
| 262.2 | A | 1.1 | 4.4 | 1.2 | 0.1 | 1.2 | 1.1 |
| 262.7 | A | 0.5 | 0.9 | 2.5 | 1.2 | 0.1 | 0.0 |
| 266.5 | A | 1.1 | 1.6 | 0.1 | 0.0 | 1.4 | 0.5 |
| 268.4 | A | 0.0 | 0.0 | 0.0 | 0.8 | 0.2 | 0.3 |
| 270.4 | A | 1.9 | 2.1 | 0.1 | 0.1 | 0.4 | 0.9 |
| 271.5 | A | 2.6 | 0.8 | 0.1 | 0.6 | 0.0 | 0.7 |
| 273.5 | A | 1.1 | 0.5 | 4.5 | 0.9 | 4.5 | 0.0 |
| 274.4 | A | 0.0 | 2.6 | 2.6 | 1.4 | 1.3 | 3.1 |
| 275.4 | A | 2.6 | 0.0 | 2.3 | 1.0 | 2.6 | 2.9 |
| 277.6 | A | 4.1 | 2.4 | 0.0 | 2.8 | 0.6 | 2.9 |
| 280.5 | A | 0.2 | 1.4 | 0.6 | 0.1 | 0.0 | 0.9 |
| 282.1 | A | 0.3 | 0.0 | 0.5 | 0.2 | 0.2 | 1.9 |
| 286.7 | A | 0.1 | 0.0 | 0.7 | 0.2 | 0.0 | 1.1 |
| 287.3 | A | 0.6 | 0.2 | 0.0 | 0.3 | 0.2 | 0.0 |
| 291.2 | A | 0.5 | 0.2 | 1.2 | 0.4 | 0.1 | 0.2 |
| 293.4 | A | 0.1 | 2.6 | 0.9 | 0.9 | 0.0 | 0.0 |
| 299.0 | A | 0.1 | 0.4 | 0.0 | 1.0 | 0.1 | 0.8 |
| 300.6 | A | 0.1 | 3.7 | 4.3 | 0.1 | 1.0 | 1.3 |
| 302.4 | A | 0.3 | 1.0 | 0.2 | 0.0 | 0.2 | 0.2 |
| 304.5 | A | 0.2 | 1.3 | 0.5 | 1.8 | 0.0 | 0.9 |
| 306.7 | A | 0.1 | 0.7 | 0.4 | 0.9 | 0.0 | 0.1 |
| 307.5 | A | 0.1 | 0.3 | 0.5 | 0.5 | 0.4 | 0.0 |
| 312.2 | A | 0.6 | 1.5 | 1.0 | 1.7 | 0.1 | 0.1 |
| 314.0 | A | 0.2 | 0.5 | 0.4 | 0.7 | 0.8 | 0.0 |
| 314.5 | A | 0.1 | 0.2 | 0.0 | 0.0 | 0.0 | 0.0 |
| 321.9 | A | 0.0 | 0.2 | 0.7 | 0.3 | 0.3 | 0.0 |
| 328.3 | A | 0.0 | 0.0 | 0.1 | 1.0 | 0.7 | 0.1 |
| 331.3 | A | 0.1 | 1.4 | 0.6 | 2.1 | 0.1 | 0.5 |
| 332.3 | A | 0.0 | 0.1 | 0.1 | 0.2 | 0.1 | 0.4 |
| 333.9 | A | 0.8 | 1.7 | 0.9 | 0.7 | 0.0 | 0.3 |
| 336.4 | A | 0.1 | 0.5 | 0.0 | 0.7 | 0.1 | 0.2 |
| 340.2 | A | 0.0 | 0.0 | 0.5 | 0.0 | 0.0 | 0.1 |
| 341.6 | A | 0.0 | 1.8 | 3.2 | 0.1 | 0.7 | 2.1 |
| 349.5 | A | 0.9 | 2.5 | 1.8 | 2.1 | 0.0 | 0.1 |
| 351.3 | A | 0.1 | 0.0 | 1.4 | 0.4 | 0.0 | 0.1 |
| 356.0 | A | 0.2 | 0.0 | 0.8 | 0.2 | 0.2 | 2.6 |
| 359.6 | A | 0.8 | 0.1 | 0.0 | 0.0 | 0.5 | 0.1 |
| 361.4 | A | 0.2 | 1.1 | 0.5 | 0.8 | 0.0 | 0.0 |
| 365.8 | A | 1.9 | 1.6 | 2.1 | 0.3 | 0.0 | 0.0 |
| 367.0 | A | 0.1 | 0.1 | 0.0 | 0.0 | 0.1 | 0.0 |
| 374.4 | A | 0.1 | 0.0 | 0.6 | 0.4 | 0.0 | 0.0 |
| 378.7 | A | 0.0 | 0.0 | 0.0 | 0.1 | 0.0 | 0.0 |
| 381.3 | A | 0.0 | 0.1 | 0.0 | 0.0 | 0.0 | 0.0 |
| 383.8 | A | 0.0 | 0.0 | 0.1 | 0.0 | 0.0 | 0.0 |
| 386.1 | A | 0.0 | 0.1 | 0.3 | 0.0 | 0.0 | 0.0 |
| 390.2 | A | 0.0 | 0.1 | 0.1 | 0.0 | 0.0 | 0.1 |
| 397.1 | A | 0.1 | 0.0 | 0.2 | 0.1 | 0.0 | 0.0 |
| 400.8 | A | 0.3 | 1.5 | 2.3 | 0.0 | 0.1 | 0.2 |
| 401.3 | A | 0.0 | 0.3 | 0.0 | 0.0 | 0.0 | 0.1 |
| 404.8 | A | 0.3 | 1.6 | 0.4 | 0.0 | 0.1 | 0.0 |
| 407.2 | A | 0.0 | 2.1 | 1.1 | 0.0 | 0.0 | 0.1 |
| 414.4 | A | 0.7 | 0.3 | 1.7 | 0.1 | 0.0 | 0.2 |
| 419.9 | A | 0.2 | 0.0 | 0.2 | 0.0 | 0.1 | 0.0 |
| 421.9 | A | 2.6 | 3.7 | 3.1 | 0.0 | 0.0 | 0.0 |
| 424.0 | A | 4.5 | 7.2 | 6.0 | 0.0 | 0.0 | 0.0 |
| 427.0 | A | 1.7 | 2.8 | 2.4 | 0.0 | 0.2 | 0.0 |
| 428.0 | A | 4.9 | 5.4 | 5.3 | 0.0 | 0.0 | 0.0 |
| 428.8 | A | 2.7 | 2.9 | 3.5 | 0.0 | 0.0 | 0.0 |
| 437.3 | A | 9.7 | 9.2 | 10.4 | 0.0 | 0.1 | 0.0 |
| 439.0 | A | 0.0 | 0.0 | 0.0 | 0.0 | 0.0 | 0.0 |
| 442.4 | A | 0.1 | 0.0 | 0.0 | 0.0 | 0.0 | 0.0 |
| 444.7 | A | 100.0 | 73.5 | 77.3 | 0.0 | 0.2 | 0.0 |
| 446.9 | A | 41.5 | 30.0 | 31.9 | 0.0 | 0.1 | 0.0 |
| 450.8 | A | 5.7 | 4.3 | 2.9 | 0.0 | 0.0 | 0.1 |
| 452.9 | A | 7.6 | 5.0 | 7.2 | 0.0 | 0.4 | 0.0 |
| 455.9 | A | 0.1 | 0.0 | 0.0 | 0.0 | 0.1 | 0.1 |
| 464.8 | A | 0.9 | 0.7 | 1.2 | 0.0 | 0.1 | 0.0 |
| 467.0 | A | 3.2 | 1.8 | 2.0 | 0.0 | 0.0 | 0.0 |
| 475.6 | A | 0.3 | 0.2 | 0.2 | 0.0 | 0.0 | 0.0 |
| 481.3 | A | 3.2 | 1.6 | 1.7 | 0.0 | 0.1 | 0.0 |

The polar modes' values are for transverse waves, and a geometry that makes a longitudinal or an oblique wave would shift them.

The Raman tensors are static ones, which hold for a laser well below the crystal's electronic transitions. The laser's 2.33 eV is 3.50 eV below the smallest calculated gap. A band gap doesn't give the energies of any transitions within the d shell of Ni, which can lie below it. One near the laser's energy could change the lines' strengths.

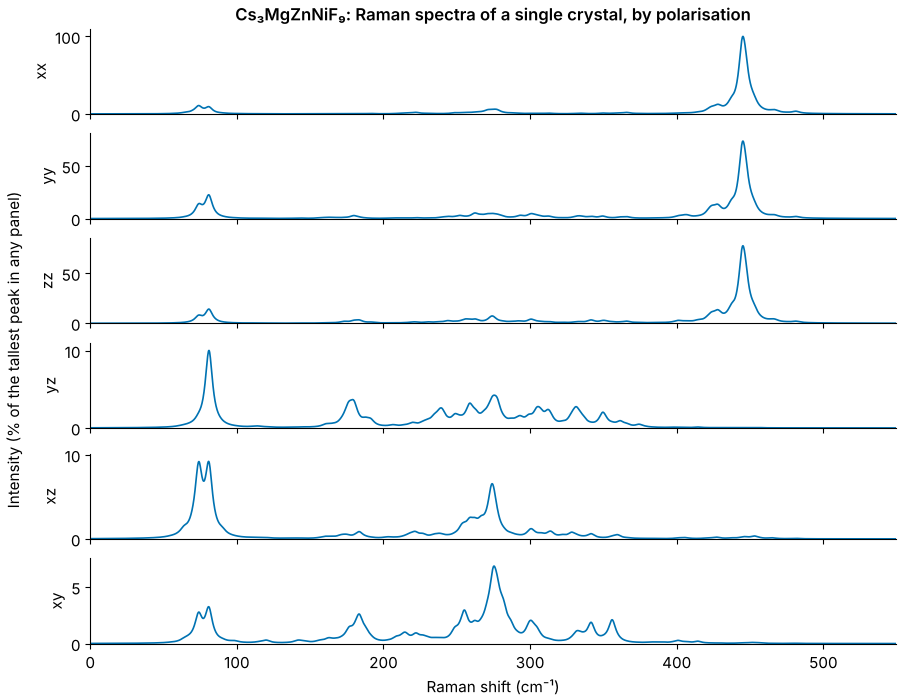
The Raman spectra of a single crystal of ordering F1-200 (P1) at 532 nm and 300 K, with resonance left out. Each panel's two letters are the Cartesian axes along which the incoming and the scattered light are polarised, and each has its own scale. Lines are drawn 6 cm⁻¹ wide.
